# The statistical mechanics of KLuBr4

The nominal charges in KLuBr4 are K +1, Lu +3 and Br -1. This works out the orderings within each of its polymorphs, which polymorph is lowest at each temperature, and whether it would split into other compounds. These energies come from a learned interatomic potential, not from DFT, and are for static structures at zero pressure. Heights are in meV per atom above the lowest state that the search found. A structure is given by its space group, its conventional cell in Å and degrees, and one atom of each site, with its Wyckoff position and fractional coordinates. Wave vectors and meshes refer to the primitive cell that was calculated, which isn't always the one printed. An atom's neighbours are those within 1.2 times the distance of its nearest, with each distance scaled by the two atoms' covalent radii, and any within the sum of those radii.

## Exchanges

The energy in eV to exchange two atoms and relax, from the cheapest to the dearest exchange tried:
In S1, in a cell of 36 atoms: K with Lu, 1.61 to 2.60.
In S2, in a cell of 48 atoms: K with Lu, 1.84 to 3.15.
In S3, in a cell of 48 atoms: K with Lu, 1.79 to 3.16.
In S4, in a cell of 48 atoms: K with Lu, 1.95 to 3.12.
In S5, in a cell of 36 atoms: K with Lu, 1.74 to 2.65.
In S6, in a cell of 48 atoms: K with Lu, 1.61 to 2.84.
In S7, in a cell of 48 atoms: K with Lu, 1.44 to 2.44.
In S8, in a cell of 36 atoms: K with Lu, 0.99 to 2.39.
In S9, in a cell of 48 atoms: K with Lu, 1.58 to 2.88.
In S10, in a cell of 36 atoms: K with Lu, 1.45 to 4.02.
In S11, in a cell of 48 atoms: K with Lu, 1.85 to 3.22.
In S12, in a cell of 48 atoms: K with Lu, 1.00 to 2.49.

## Competing phases

31 phases of these elements were relaxed in the same potential. They are known or predicted structures, some with an element swapped. The lowest mixture of them with the composition KLuBr4, by shares of the atoms, with formation energies in eV per atom:
0.3333 of LuBr3 (C2/m), -2.1195
0.6667 of K2LuBr5 (Pnma), -2.0836
The mixture's formation energy is -2.0956 and that of the lowest state of KLuBr4 is -2.0885 eV per atom, so the crystal lies 7.1 meV/atom above the mixture at 0 K, without zero-point energy. At 0 K in this potential, KLuBr4 is unstable against decomposition into LuBr3 and K2LuBr5. A competing phase that the list lacks would raise that height.

Other phases, with the space group that each started in, its formation energy in eV per atom and its height in meV per atom above that mixture's plane, which isn't unique, as the mixture has fewer phases than elements:
Lu (P63/mmc) 0.000, 0
K3LuBr6 (P21/c) -2.076, 0
Lu (R-3m) 0.016, +16
K3LuBr6 (R-3) -2.055, +22
Lu2Br3 (C2/m) -1.662, +34
KBr (Fm-3m) -1.998, +50
LuBr (R-3m) -1.350, +63
Lu5Br8 (C2/m) -1.665, +74
KBr (P63/mmc) -1.970, +77
K3LuBr6 (Fm-3m) -1.980, +96
KBr (Pm-3m) -1.948, +99
Lu (Im-3m) 0.119, +119
K6Br5 (C2/m) -1.773, +204
K4Br3 (R-3m) -1.682, +254
K3Br2 (R-3m) -1.554, +338
K3Br5 (P1) -1.418, +824
KBr2 (C2/m) -1.282, +1025
K (Fm-3m) 0.000, +1270
K (R-3m) 0.001, +1271
K (P63/mmc) 0.001, +1271
K (Im-3m) 0.003, +1272
KBr3 (Pnma) -1.006, +1431
KBr4 (P1) -0.758, +1756
KBr7 (Cmcm) -0.463, +2168
Br2 (Cmce) 0.000, +2826
Br2 (Fddd) 0.056, +2882
Br2 (Immm) 0.234, +3060
Br2 (Pm-3m) 0.758, +3584

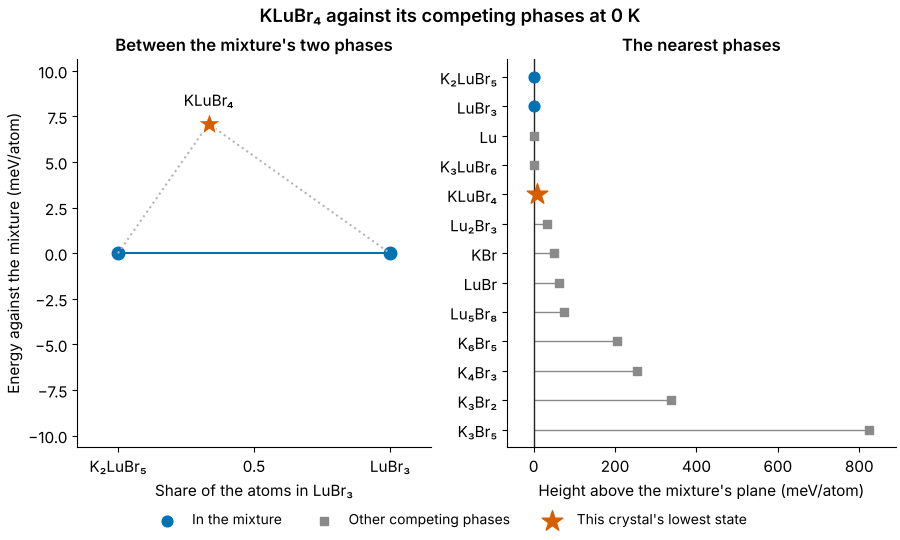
At 0 K the lowest state of KLuBr4 lies 7.1 meV/atom above the lowest mixture of the competing phases that were tried, which by shares of the atoms is 67% K2LuBr5 and 33% LuBr3. On the right, the lowest form of each nearby phase is set against a plane through the mixture's energies. With fewer phases than elements that plane isn't unique, so the other phases' heights depend on its choice.

